# Optical properties: CeTm3Ga2, polymorph F1

CeTm3Ga2 is treated as an alloy, with no charges.

Values are for ordering F1-1 (P21/m) alone. It stands for 64% of this polymorph's weight at 300 K, which includes any orderings that have no DFT of their own.



### Set-up

The cell has 24 atoms, and these vectors in Å, which fix the axes x, y and z and all fractional coordinates: a₁ = (0.0000, -4.7382, 0.0000); a₂ = (-9.4529, 0.0000, 0.0000); a₃ = (0.6455, 0.0000, -13.0939). The 4f electrons of Tm are kept in the core, so their levels, moments and transitions are left out. The ground state is that of r²SCAN+rVV10 in VASP, at 600 eV on a 7×4×3 mesh, with 260 valence electrons. A Hubbard U − J of 5.4 eV on the f shell of Ce is added, as calculated in VASP for this composition, from linear response, and the structure is kept as it was relaxed, without a U and with the relaxation's own spins. That relaxation ended with no gap. The spins are parallel, as in the relaxation, which need not be the lowest order.

```
       N       E                     dE             d eps       ncg     rms          rms(c)
DAV:   1    -0.638442284284E+03   -0.63844E+03   -0.75842E-04 21890   0.614E-02    0.526E-02
DAV:   2    -0.638442267258E+03    0.17025E-04   -0.63016E-05 15690   0.345E-02    0.461E-02
DAV:   3    -0.638442260984E+03    0.62747E-05   -0.29837E-05 14090   0.234E-02    0.370E-02
DAV:   4    -0.638442265812E+03   -0.48286E-05   -0.30728E-05 13980   0.232E-02    0.313E-02
DAV:   5    -0.638442272166E+03   -0.63538E-05   -0.17586E-05 11640   0.165E-02
   1 F= -.63844227E+03 E0= -.63840477E+03  d E =-.750039E-01  mag=     5.4191
```

Its density was then held while many empty bands were found on other meshes. ε₂ is the sum of the squared dipoles of all the vertical transitions at each energy, broadened by Gaussians of 0.2 eV, and ε₁ follows from it by the Kramers–Kronig relation. This treats electrons and holes as independent, so it has no excitons, no local fields and no transitions that need a phonon. These are the optical run's main settings.

```
ENCUT = 600
NBANDS = 305
ISMEAR = 0
SIGMA = 0.2
ISPIN = 2
LDAU = True
LDAUL = -1 3 -1
LDAUU = 0.0 5.4 0.0
METAGGA = R2SCAN
LUSE_VDW = True
BPARAM = 11.95
CPARAM = 0.0093
ICHARG = 11
LOPTICS = True
OMEGAMAX = 120
NEDOS = 12001
CSHIFT = 0.01
```

### Convergence

Bands cross the Fermi level, so there is no gap, and the free electrons screen light with a plasma energy ωp, which their velocities at the Fermi level set. A run is complete up to its top band's lowest level, measured from the Fermi level, and VASP rounds the number of bands up to suit its processors.

On the 5×3×2 mesh VASP gives this tensor of ωp², in eV²:

```
 plasma frequency squared (from intraband transitions)
       2.088       0.000      -0.045
       0.000       2.772       0.000
      -0.045       0.000       1.016
```

On the 6×3×2 mesh VASP gives this tensor of ωp², in eV²:

```
 plasma frequency squared (from intraband transitions)
       1.802       0.000      -0.144
       0.000       2.087       0.000
      -0.144       0.000       1.309
```

On the 6×3×3 mesh VASP gives this tensor of ωp², in eV²:

```
 plasma frequency squared (from intraband transitions)
       2.301       0.000      -0.208
       0.000       1.999       0.000
      -0.208       0.000       2.031
```

| Mesh | Distinct points | Bands | Complete to (eV) | ωp² along x (eV²) | Along y | Along z |
| --- | --- | --- | --- | --- | --- | --- |
| 5×3×2 | 12 | 330 | 17.95 | 2.09 | 2.77 | 1.02 |
| 6×3×2 | 16 | 360 | 21.09 | 1.80 | 2.09 | 1.31 |
| 6×3×3 | 20 | 360 | 21.09 | 2.30 | 2.00 | 2.03 |

A metal's sums are rough, so the meshes are averaged. The free electrons add −ωp² / (ω (ω + iγ)) to the tensor, with an assumed damping γ of 0.1 eV. VASP's mean ωp² is 1.934 eV², whose root is 1.39 eV. That is rough, and its filling is smeared by 0.2 eV. The calculation of the carriers, which interpolates the bands to a far denser mesh, gave principal plasma energies of 1.028, 1.344 and 1.561 eV. Those are used from here on, along their own axes: 1.028 eV along (0.08, 0.00, 1.00), 1.344 eV along (1.00, 0.00, -0.08) and 1.561 eV along (0.00, 1.00, 0.00).

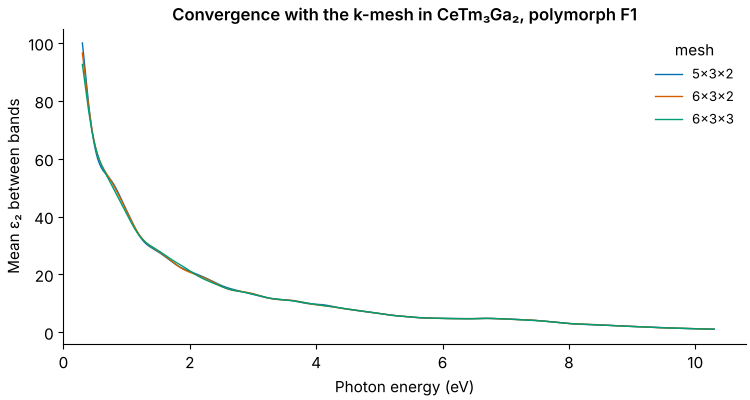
Ordering F1-1 (P21/m). The mean ε₂ of transitions between bands on each k-mesh, as calculated, with no shift and no further smoothing.

### The spectrum

These are rows of VASP's imaginary part, every 0.1 eV and then every 0.5, on the 6×3×3 mesh, which has only the transitions between bands.

```
  frequency dependent IMAGINARY DIELECTRIC FUNCTION (independent particle, no local field effects) density-density
     E(ev)      X         Y         Z        XY        YZ        ZX
    0.100000   76.056474   75.082343   63.999646    0.000000    0.000000   -0.183284
    0.200000  106.786130  100.137195   93.644832    0.000000    0.000000   -0.579058
    0.300000   98.388212   85.745787   93.693244    0.000000    0.000000    0.059713
    0.400000   80.333205   65.122906   83.589001    0.000000    0.000000    1.950834
    0.500000   68.078470   52.501467   73.094179    0.000000    0.000000    3.712554
    0.600000   61.843828   46.895251   65.012058    0.000000    0.000000    4.230611
    0.700000   57.229785   44.127123   59.188038    0.000000    0.000000    3.623138
    0.800000   51.789494   41.690846   54.618254    0.000000    0.000000    3.009695
    0.900000   45.825082   39.178783   50.503175    0.000000    0.000000    3.128574
    1.000000   40.040975   36.658552   46.111673    0.000000    0.000000    3.559338
    1.100000   34.748418   33.899091   41.803514    0.000000    0.000000    3.694939
    1.200000   30.787456   30.828783   38.597297    0.000000    0.000000    3.407989
    1.300000   28.891998   27.933247   36.461147    0.000000    0.000000    2.594561
    1.400000   28.420414   25.861426   34.471554    0.000000    0.000000    1.137782
    1.500000   28.087038   24.595975   32.028381    0.000000    0.000000   -0.506496
    1.600000   27.357895   23.663240   29.222017    0.000000    0.000000   -1.475766
    1.700000   26.408982   22.813512   26.609328    0.000000    0.000000   -1.503154
    1.800000   25.350391   21.864060   24.659951    0.000000    0.000000   -1.132367
    1.900000   24.037396   20.711213   23.145902    0.000000    0.000000   -0.881313
    2.000000   22.454697   19.575230   21.565478    0.000000    0.000000   -0.755435
    2.100000   20.821557   18.641331   19.957493    0.000000    0.000000   -0.584813
    2.200000   19.306308   17.910723   18.625118    0.000000    0.000000   -0.385825
    2.300000   17.837111   17.474810   17.526043    0.000000    0.000000   -0.197571
    2.400000   16.294191   17.325945   16.466989    0.000000    0.000000    0.034917
    2.500000   14.800648   17.144146   15.441367    0.000000    0.000000    0.231016
    2.600000   13.685289   16.710465   14.572687    0.000000    0.000000    0.198219
    2.700000   13.138786   16.183043   13.956263    0.000000    0.000000   -0.036728
    2.800000   12.918346   15.755881   13.497405    0.000000    0.000000   -0.256088
    2.900000   12.639094   15.356016   12.987376    0.000000    0.000000   -0.393002
    3.000000   12.213096   14.785054   12.437666    0.000000    0.000000   -0.525196
    3.100000   11.728512   13.992405   12.024726    0.000000    0.000000   -0.595123
    3.200000   11.207839   13.172508   11.777939    0.000000    0.000000   -0.457041
    3.300000   10.650129   12.598216   11.649881    0.000000    0.000000   -0.154152
    3.400000   10.132640   12.314833   11.630827    0.000000    0.000000    0.126962
    3.500000    9.741342   12.126407   11.634611    0.000000    0.000000    0.276828
    3.600000    9.448126   11.893982   11.513120    0.000000    0.000000    0.310068
    3.700000    9.183619   11.606291   11.197818    0.000000    0.000000    0.315181
    3.800000    8.930289   11.254792   10.738129    0.000000    0.000000    0.315120
    3.900000    8.673183   10.869237   10.242060    0.000000    0.000000    0.239255
    4.000000    8.392840   10.533621    9.787170    0.000000    0.000000    0.105678
    4.100000    8.107304   10.286401    9.379345    0.000000    0.000000    0.021698
    4.200000    7.829188   10.071042    8.983607    0.000000    0.000000    0.019566
    4.300000    7.564484    9.815342    8.553603    0.000000    0.000000    0.058211
    4.400000    7.350108    9.520302    8.069752    0.000000    0.000000    0.094099
    4.500000    7.177913    9.216161    7.590342    0.000000    0.000000    0.091703
    4.600000    6.976580    8.906133    7.203323    0.000000    0.000000    0.032817
    4.700000    6.720012    8.605118    6.893754    0.000000    0.000000   -0.068375
    4.800000    6.460258    8.336796    6.548342    0.000000    0.000000   -0.162267
    4.900000    6.232315    8.044707    6.119284    0.000000    0.000000   -0.184504
    5.000000    6.014951    7.628654    5.676207    0.000000    0.000000   -0.104389
    5.100000    5.808845    7.121586    5.309741    0.000000    0.000000    0.044045
    5.200000    5.654745    6.687819    5.065050    0.000000    0.000000    0.181604
    5.300000    5.543833    6.395375    4.900998    0.000000    0.000000    0.244446
    5.400000    5.407270    6.164447    4.721553    0.000000    0.000000    0.226660
    5.500000    5.231851    5.946385    4.507205    0.000000    0.000000    0.168495
    5.600000    5.071616    5.784024    4.328410    0.000000    0.000000    0.122236
    5.700000    4.956501    5.695957    4.224345    0.000000    0.000000    0.124439
    5.800000    4.881085    5.625800    4.167184    0.000000    0.000000    0.186423
    5.900000    4.838751    5.525601    4.125344    0.000000    0.000000    0.285082
    6.000000    4.831760    5.405374    4.089271    0.000000    0.000000    0.360718
    6.100000    4.849858    5.288239    4.057642    0.000000    0.000000    0.357885
    6.200000    4.860168    5.175250    4.038586    0.000000    0.000000    0.276477
    6.300000    4.841635    5.071178    4.035676    0.000000    0.000000    0.177834
    6.400000    4.822395    5.020848    4.051338    0.000000    0.000000    0.134105
    6.500000    4.853939    5.058472    4.096526    0.000000    0.000000    0.150459
    6.600000    4.924382    5.130692    4.165821    0.000000    0.000000    0.168008
    6.700000    4.966183    5.128508    4.238133    0.000000    0.000000    0.160353
    6.800000    4.975421    4.991175    4.278587    0.000000    0.000000    0.157522
    6.900000    4.995300    4.764785    4.249241    0.000000    0.000000    0.170490
    7.000000    5.002618    4.554687    4.158842    0.000000    0.000000    0.168003
    7.100000    4.949079    4.410452    4.043939    0.000000    0.000000    0.128859
    7.200000    4.861626    4.281803    3.923070    0.000000    0.000000    0.075436
    7.300000    4.809415    4.096632    3.805669    0.000000    0.000000    0.041645
    7.400000    4.819152    3.841451    3.684182    0.000000    0.000000    0.029092
    7.500000    4.838693    3.573810    3.539298    0.000000    0.000000    0.011216
    7.600000    4.766287    3.361031    3.366899    0.000000    0.000000   -0.027091
    7.700000    4.554360    3.198374    3.173851    0.000000    0.000000   -0.069135
    7.800000    4.247497    3.031232    2.988607    0.000000    0.000000   -0.087984
    7.900000    3.915740    2.842781    2.858121    0.000000    0.000000   -0.077269
    8.000000    3.619323    2.670903    2.784815    0.000000    0.000000   -0.053549
    8.100000    3.393107    2.556266    2.727208    0.000000    0.000000   -0.042409
    8.200000    3.217735    2.495059    2.676451    0.000000    0.000000   -0.058441
    8.300000    3.038558    2.436525    2.654003    0.000000    0.000000   -0.083183
    8.400000    2.827741    2.339115    2.645890    0.000000    0.000000   -0.091925
    8.500000    2.609946    2.224825    2.614878    0.000000    0.000000   -0.088003
    8.600000    2.416713    2.141924    2.555985    0.000000    0.000000   -0.077256
    8.700000    2.248254    2.088110    2.485552    0.000000    0.000000   -0.065698
    8.800000    2.102595    2.021325    2.408228    0.000000    0.000000   -0.072403
    8.900000    1.994710    1.924636    2.318625    0.000000    0.000000   -0.093855
    9.000000    1.914788    1.817792    2.218814    0.000000    0.000000   -0.104817
    9.100000    1.825735    1.717577    2.119183    0.000000    0.000000   -0.101185
    9.200000    1.720136    1.625120    2.024338    0.000000    0.000000   -0.106379
    9.300000    1.618490    1.541361    1.934859    0.000000    0.000000   -0.138123
    9.400000    1.524604    1.460179    1.844798    0.000000    0.000000   -0.172751
    9.500000    1.443874    1.371943    1.743056    0.000000    0.000000   -0.171393
    9.600000    1.401128    1.284716    1.637364    0.000000    0.000000   -0.140510
    9.700000    1.391793    1.214987    1.543214    0.000000    0.000000   -0.114637
    9.800000    1.373039    1.165691    1.455170    0.000000    0.000000   -0.101459
    9.900000    1.323716    1.124559    1.363162    0.000000    0.000000   -0.088071
   10.000000    1.261056    1.071112    1.275611    0.000000    0.000000   -0.072013
   10.100000    1.201146    0.997526    1.206929    0.000000    0.000000   -0.060628
   10.200000    1.141473    0.924864    1.155812    0.000000    0.000000   -0.059345
   10.300000    1.078685    0.874029    1.107821    0.000000    0.000000   -0.064689
   10.500000    0.969127    0.794350    1.011921    0.000000    0.000000   -0.055008
   11.000000    0.815077    0.626338    0.807830    0.000000    0.000000   -0.049623
   11.500000    0.636807    0.536629    0.692756    0.000000    0.000000   -0.049412
   12.000000    0.557684    0.481795    0.629469    0.000000    0.000000   -0.034598
   12.500000    0.445734    0.402491    0.560087    0.000000    0.000000   -0.018083
   13.000000    0.384245    0.344638    0.479437    0.000000    0.000000   -0.017811
   13.500000    0.314498    0.258164    0.381826    0.000000    0.000000   -0.006733
   14.000000    0.238918    0.185634    0.274711    0.000000    0.000000    0.000551
   14.500000    0.224458    0.194945    0.271155    0.000000    0.000000   -0.002088
   15.000000    0.233549    0.221272    0.252630    0.000000    0.000000   -0.007812
   15.500000    0.213993    0.216177    0.208102    0.000000    0.000000   -0.003855
   16.000000    0.187335    0.181275    0.178768    0.000000    0.000000   -0.003464
   16.500000    0.162259    0.184245    0.172820    0.000000    0.000000    0.001042
   17.000000    0.203157    0.277951    0.278506    0.000000    0.000000    0.063253
   17.500000    0.305427    0.477117    0.432211    0.000000    0.000000    0.125687
```

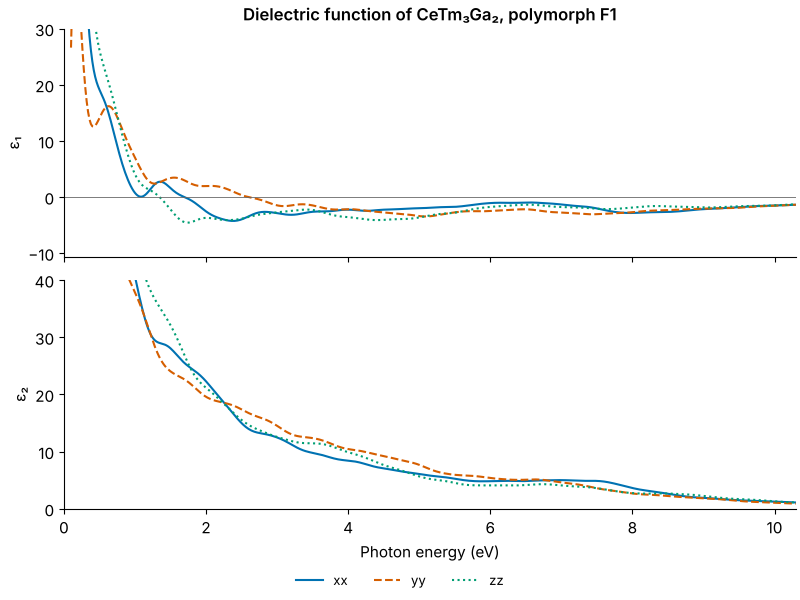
Ordering F1-1 (P21/m). The real (top) and imaginary (bottom) diagonal parts of the dielectric tensor from independent transitions in r²SCAN+rVV10+U, with the free electrons' term. It is drawn from 0.1 eV, with the scales cut.

The table gives the tensor that results, in the axes above, each value as a mean over 0.02 eV. The complex index is n + ik = √ε, the absorption coefficient is α = 4πk/λ, and the reflectance face on is |(√ε − 1)/(√ε + 1)|². In the table n, k and α are those of the mean of the tensor's diagonal, and R is the mean over its three principal polarisations.

| Energy (eV) | ε₁ xx | ε₁ yy | ε₁ zz | ε₁ xz | ε₂ xx | ε₂ yy | ε₂ zz | ε₂ xz | n | k | α (1/µm) | R (%) |
| --- | --- | --- | --- | --- | --- | --- | --- | --- | --- | --- | --- | --- |
| 0.2 | 70.10 | 38.82 | 92.37 | 2.70 | 126.44 | 123.77 | 118.55 | 1.89 | 10.177 | 6.039 | 12.24 | 75.0 |
| 0.3 | 40.03 | 19.62 | 55.75 | 2.48 | 106.58 | 93.77 | 106.46 | 0.27 | 8.595 | 5.950 | 18.09 | 73.2 |
| 0.4 | 24.16 | 12.60 | 35.12 | 3.98 | 84.38 | 68.28 | 88.13 | 0.85 | 7.339 | 5.468 | 22.17 | 70.5 |
| 0.5 | 19.14 | 14.07 | 26.24 | 4.00 | 69.60 | 53.43 | 74.01 | 2.93 | 6.649 | 4.939 | 25.03 | 67.8 |
| 0.6 | 16.08 | 16.07 | 21.63 | 2.37 | 62.14 | 47.27 | 65.77 | 4.25 | 6.285 | 4.645 | 28.25 | 66.1 |
| 0.7 | 11.61 | 15.44 | 17.09 | 0.65 | 57.26 | 45.05 | 60.91 | 4.03 | 5.961 | 4.563 | 32.38 | 65.4 |
| 0.8 | 6.82 | 12.73 | 12.10 | -0.04 | 52.03 | 43.17 | 56.64 | 3.19 | 5.579 | 4.536 | 36.78 | 64.9 |
| 0.9 | 3.10 | 9.70 | 7.53 | -0.01 | 46.33 | 40.60 | 52.00 | 2.84 | 5.176 | 4.474 | 40.81 | 64.3 |
| 1.0 | 0.74 | 7.02 | 4.08 | -0.13 | 40.59 | 37.84 | 47.00 | 3.08 | 4.793 | 4.362 | 44.21 | 63.5 |
| 1.1 | 0.08 | 4.54 | 2.15 | -0.76 | 35.12 | 34.80 | 42.26 | 3.43 | 4.457 | 4.196 | 46.78 | 62.3 |
| 1.2 | 1.13 | 2.79 | 1.31 | -1.86 | 31.06 | 31.19 | 38.65 | 3.44 | 4.209 | 3.996 | 48.60 | 60.7 |
| 1.3 | 2.49 | 2.42 | 0.52 | -3.11 | 29.26 | 27.72 | 36.20 | 2.73 | 4.057 | 3.828 | 50.44 | 59.4 |
| 1.4 | 2.60 | 2.93 | -0.71 | -3.86 | 28.79 | 25.33 | 34.20 | 1.21 | 3.943 | 3.734 | 52.98 | 58.7 |
| 1.5 | 1.60 | 3.39 | -2.21 | -3.54 | 28.06 | 24.02 | 32.10 | -0.50 | 3.808 | 3.684 | 56.01 | 58.4 |
| 1.6 | 0.60 | 3.40 | -3.64 | -2.38 | 26.73 | 23.27 | 29.60 | -1.53 | 3.651 | 3.634 | 58.93 | 58.0 |
| 1.7 | -0.02 | 2.95 | -4.48 | -1.19 | 25.45 | 22.59 | 26.74 | -1.62 | 3.494 | 3.567 | 61.47 | 57.6 |
| 1.8 | -0.66 | 2.33 | -4.43 | -0.51 | 24.47 | 21.64 | 24.12 | -1.26 | 3.355 | 3.489 | 63.66 | 57.0 |
| 1.9 | -1.57 | 1.99 | -3.95 | -0.22 | 23.52 | 20.51 | 22.32 | -0.95 | 3.238 | 3.415 | 65.76 | 56.3 |
| 2.0 | -2.56 | 1.96 | -3.71 | -0.03 | 22.28 | 19.58 | 21.16 | -0.72 | 3.132 | 3.353 | 67.97 | 55.8 |
| 2.1 | -3.32 | 1.98 | -3.82 | 0.09 | 20.81 | 19.01 | 20.12 | -0.50 | 3.027 | 3.299 | 70.23 | 55.4 |
| 2.2 | -3.82 | 1.81 | -4.01 | 0.11 | 19.33 | 18.68 | 18.95 | -0.32 | 2.923 | 3.248 | 72.43 | 55.1 |
| 2.3 | -4.15 | 1.41 | -4.10 | 0.13 | 17.87 | 18.38 | 17.75 | -0.18 | 2.816 | 3.196 | 74.50 | 54.8 |
| 2.4 | -4.25 | 0.87 | -4.05 | 0.12 | 16.36 | 17.96 | 16.58 | -0.01 | 2.709 | 3.133 | 76.20 | 54.4 |
| 2.5 | -3.98 | 0.35 | -3.85 | -0.05 | 14.97 | 17.37 | 15.53 | 0.14 | 2.613 | 3.053 | 77.37 | 53.7 |
| 2.6 | -3.43 | -0.01 | -3.54 | -0.28 | 13.95 | 16.73 | 14.66 | 0.09 | 2.546 | 2.968 | 78.21 | 52.7 |
| 2.7 | -2.90 | -0.27 | -3.24 | -0.36 | 13.39 | 16.21 | 14.01 | -0.13 | 2.505 | 2.901 | 79.38 | 51.9 |
| 2.8 | -2.65 | -0.63 | -3.03 | -0.26 | 13.13 | 15.77 | 13.48 | -0.30 | 2.468 | 2.862 | 81.23 | 51.4 |
| 2.9 | -2.69 | -1.09 | -2.87 | -0.15 | 12.86 | 15.23 | 12.99 | -0.36 | 2.414 | 2.836 | 83.37 | 51.1 |
| 3.0 | -2.87 | -1.48 | -2.72 | -0.04 | 12.46 | 14.50 | 12.56 | -0.44 | 2.348 | 2.805 | 85.29 | 50.9 |
| 3.1 | -3.07 | -1.62 | -2.59 | 0.18 | 11.92 | 13.69 | 12.19 | -0.49 | 2.281 | 2.762 | 86.78 | 50.5 |
| 3.2 | -3.16 | -1.49 | -2.48 | 0.44 | 11.24 | 13.03 | 11.84 | -0.37 | 2.224 | 2.706 | 87.78 | 49.9 |
| 3.3 | -3.05 | -1.32 | -2.33 | 0.58 | 10.57 | 12.67 | 11.58 | -0.09 | 2.189 | 2.651 | 88.66 | 49.3 |
| 3.4 | -2.81 | -1.31 | -2.23 | 0.53 | 10.08 | 12.51 | 11.46 | 0.21 | 2.171 | 2.614 | 90.07 | 48.8 |
| 3.5 | -2.62 | -1.49 | -2.30 | 0.33 | 9.77 | 12.35 | 11.44 | 0.40 | 2.151 | 2.601 | 92.26 | 48.6 |
| 3.6 | -2.57 | -1.78 | -2.56 | 0.10 | 9.50 | 12.09 | 11.38 | 0.44 | 2.112 | 2.601 | 94.91 | 48.7 |
| 3.7 | -2.56 | -2.07 | -2.92 | -0.06 | 9.15 | 11.67 | 11.16 | 0.37 | 2.054 | 2.595 | 97.32 | 48.9 |
| 3.8 | -2.45 | -2.22 | -3.26 | -0.16 | 8.80 | 11.17 | 10.76 | 0.27 | 1.992 | 2.571 | 99.03 | 48.8 |
| 3.9 | -2.30 | -2.21 | -3.46 | -0.20 | 8.55 | 10.72 | 10.30 | 0.16 | 1.943 | 2.537 | 100.28 | 48.5 |
| 4.0 | -2.25 | -2.16 | -3.58 | -0.18 | 8.41 | 10.43 | 9.89 | 0.05 | 1.908 | 2.511 | 101.78 | 48.3 |
| 4.1 | -2.32 | -2.20 | -3.72 | -0.10 | 8.25 | 10.25 | 9.52 | -0.01 | 1.870 | 2.499 | 103.83 | 48.4 |
| 4.2 | -2.43 | -2.35 | -3.90 | -0.03 | 7.96 | 10.05 | 9.12 | 0.00 | 1.817 | 2.489 | 105.95 | 48.6 |
| 4.3 | -2.44 | -2.51 | -4.04 | -0.02 | 7.60 | 9.76 | 8.65 | 0.06 | 1.757 | 2.467 | 107.51 | 48.7 |
| 4.4 | -2.34 | -2.62 | -4.10 | -0.07 | 7.28 | 9.47 | 8.13 | 0.08 | 1.704 | 2.434 | 108.55 | 48.6 |
| 4.5 | -2.25 | -2.73 | -4.06 | -0.13 | 7.06 | 9.21 | 7.65 | 0.04 | 1.660 | 2.401 | 109.53 | 48.4 |
| 4.6 | -2.21 | -2.85 | -3.98 | -0.14 | 6.86 | 8.93 | 7.24 | -0.06 | 1.617 | 2.373 | 110.63 | 48.2 |
| 4.7 | -2.16 | -2.96 | -3.94 | -0.08 | 6.63 | 8.63 | 6.89 | -0.15 | 1.574 | 2.345 | 111.70 | 48.1 |
| 4.8 | -2.09 | -3.06 | -3.92 | 0.04 | 6.43 | 8.35 | 6.49 | -0.21 | 1.530 | 2.316 | 112.67 | 48.1 |
| 4.9 | -2.03 | -3.21 | -3.82 | 0.18 | 6.26 | 8.07 | 6.05 | -0.18 | 1.485 | 2.286 | 113.54 | 48.0 |
| 5.0 | -1.99 | -3.39 | -3.64 | 0.29 | 6.08 | 7.68 | 5.65 | -0.06 | 1.437 | 2.252 | 114.12 | 47.9 |
| 5.1 | -1.94 | -3.46 | -3.40 | 0.31 | 5.89 | 7.18 | 5.33 | 0.10 | 1.390 | 2.206 | 114.02 | 47.5 |
| 5.2 | -1.86 | -3.35 | -3.17 | 0.23 | 5.72 | 6.69 | 5.11 | 0.23 | 1.357 | 2.152 | 113.44 | 46.8 |
| 5.3 | -1.80 | -3.13 | -3.00 | 0.11 | 5.59 | 6.33 | 4.96 | 0.27 | 1.336 | 2.105 | 113.09 | 46.1 |
| 5.4 | -1.79 | -2.92 | -2.91 | 0.02 | 5.44 | 6.09 | 4.77 | 0.23 | 1.316 | 2.066 | 113.07 | 45.5 |
| 5.5 | -1.75 | -2.73 | -2.78 | 0.00 | 5.25 | 5.94 | 4.51 | 0.17 | 1.293 | 2.023 | 112.75 | 44.9 |
| 5.6 | -1.64 | -2.59 | -2.55 | 0.03 | 5.05 | 5.84 | 4.28 | 0.13 | 1.280 | 1.975 | 112.08 | 43.9 |
| 5.7 | -1.49 | -2.52 | -2.29 | 0.07 | 4.90 | 5.79 | 4.14 | 0.14 | 1.279 | 1.932 | 111.62 | 42.8 |
| 5.8 | -1.32 | -2.52 | -2.06 | 0.10 | 4.81 | 5.70 | 4.09 | 0.20 | 1.281 | 1.900 | 111.67 | 41.9 |
| 5.9 | -1.17 | -2.53 | -1.88 | 0.08 | 4.80 | 5.54 | 4.08 | 0.28 | 1.283 | 1.873 | 112.02 | 41.2 |
| 6.0 | -1.07 | -2.48 | -1.76 | -0.01 | 4.82 | 5.38 | 4.08 | 0.34 | 1.286 | 1.850 | 112.52 | 40.5 |
| 6.1 | -1.02 | -2.41 | -1.66 | -0.12 | 4.85 | 5.25 | 4.08 | 0.32 | 1.290 | 1.833 | 113.30 | 40.0 |
| 6.2 | -1.02 | -2.34 | -1.57 | -0.18 | 4.88 | 5.15 | 4.07 | 0.24 | 1.291 | 1.820 | 114.35 | 39.6 |
| 6.3 | -1.03 | -2.27 | -1.50 | -0.17 | 4.86 | 5.07 | 4.07 | 0.15 | 1.291 | 1.807 | 115.41 | 39.3 |
| 6.4 | -1.02 | -2.20 | -1.42 | -0.12 | 4.83 | 5.05 | 4.08 | 0.12 | 1.296 | 1.796 | 116.47 | 38.9 |
| 6.5 | -0.98 | -2.18 | -1.36 | -0.08 | 4.84 | 5.08 | 4.14 | 0.16 | 1.307 | 1.793 | 118.13 | 38.7 |
| 6.6 | -0.98 | -2.27 | -1.37 | -0.10 | 4.90 | 5.12 | 4.23 | 0.19 | 1.314 | 1.807 | 120.91 | 39.0 |
| 6.7 | -1.04 | -2.43 | -1.47 | -0.14 | 4.95 | 5.09 | 4.29 | 0.21 | 1.305 | 1.830 | 124.27 | 39.7 |
| 6.8 | -1.11 | -2.60 | -1.60 | -0.17 | 4.97 | 4.96 | 4.27 | 0.21 | 1.281 | 1.847 | 127.31 | 40.5 |
| 6.9 | -1.20 | -2.70 | -1.71 | -0.21 | 4.99 | 4.78 | 4.19 | 0.20 | 1.254 | 1.856 | 129.77 | 41.2 |
| 7.0 | -1.32 | -2.76 | -1.78 | -0.26 | 5.00 | 4.61 | 4.07 | 0.16 | 1.227 | 1.860 | 131.98 | 41.8 |
| 7.1 | -1.46 | -2.83 | -1.81 | -0.28 | 4.97 | 4.46 | 3.97 | 0.10 | 1.199 | 1.864 | 134.10 | 42.4 |
| 7.2 | -1.58 | -2.91 | -1.84 | -0.25 | 4.91 | 4.30 | 3.89 | 0.05 | 1.171 | 1.866 | 136.16 | 43.0 |
| 7.3 | -1.67 | -3.00 | -1.90 | -0.23 | 4.88 | 4.10 | 3.82 | 0.04 | 1.142 | 1.869 | 138.29 | 43.7 |
| 7.4 | -1.80 | -3.06 | -1.99 | -0.24 | 4.88 | 3.85 | 3.74 | 0.04 | 1.109 | 1.874 | 140.59 | 44.6 |
| 7.5 | -2.02 | -3.05 | -2.08 | -0.26 | 4.87 | 3.59 | 3.59 | 0.00 | 1.069 | 1.878 | 142.78 | 45.7 |
| 7.6 | -2.30 | -2.98 | -2.14 | -0.24 | 4.75 | 3.36 | 3.40 | -0.04 | 1.023 | 1.876 | 144.50 | 46.7 |
| 7.7 | -2.54 | -2.91 | -2.14 | -0.21 | 4.53 | 3.19 | 3.18 | -0.07 | 0.974 | 1.865 | 145.57 | 47.5 |
| 7.8 | -2.72 | -2.86 | -2.08 | -0.17 | 4.25 | 3.02 | 2.99 | -0.07 | 0.926 | 1.846 | 145.97 | 48.2 |
| 7.9 | -2.82 | -2.80 | -1.98 | -0.15 | 3.93 | 2.85 | 2.84 | -0.06 | 0.881 | 1.819 | 145.63 | 48.6 |
| 8.0 | -2.84 | -2.70 | -1.87 | -0.15 | 3.62 | 2.67 | 2.73 | -0.05 | 0.844 | 1.783 | 144.59 | 48.7 |
| 8.1 | -2.79 | -2.58 | -1.76 | -0.16 | 3.36 | 2.54 | 2.67 | -0.05 | 0.819 | 1.745 | 143.26 | 48.3 |
| 8.2 | -2.73 | -2.47 | -1.66 | -0.16 | 3.17 | 2.47 | 2.64 | -0.07 | 0.806 | 1.713 | 142.40 | 47.8 |
| 8.3 | -2.70 | -2.41 | -1.60 | -0.14 | 3.00 | 2.41 | 2.66 | -0.09 | 0.795 | 1.694 | 142.53 | 47.7 |
| 8.4 | -2.69 | -2.38 | -1.61 | -0.12 | 2.82 | 2.33 | 2.68 | -0.09 | 0.776 | 1.682 | 143.23 | 48.1 |
| 8.5 | -2.66 | -2.34 | -1.66 | -0.11 | 2.62 | 2.23 | 2.66 | -0.08 | 0.750 | 1.668 | 143.68 | 48.7 |
| 8.6 | -2.59 | -2.28 | -1.70 | -0.10 | 2.41 | 2.12 | 2.61 | -0.08 | 0.723 | 1.647 | 143.57 | 49.2 |
| 8.7 | -2.49 | -2.22 | -1.73 | -0.10 | 2.23 | 2.04 | 2.54 | -0.07 | 0.699 | 1.623 | 143.15 | 49.5 |
| 8.8 | -2.37 | -2.16 | -1.77 | -0.12 | 2.08 | 1.96 | 2.47 | -0.07 | 0.679 | 1.600 | 142.73 | 49.8 |
| 8.9 | -2.25 | -2.10 | -1.82 | -0.12 | 1.98 | 1.89 | 2.38 | -0.09 | 0.659 | 1.579 | 142.45 | 50.0 |
| 9.0 | -2.16 | -2.06 | -1.86 | -0.11 | 1.90 | 1.83 | 2.25 | -0.11 | 0.639 | 1.560 | 142.30 | 50.3 |
| 9.1 | -2.10 | -2.03 | -1.86 | -0.09 | 1.82 | 1.77 | 2.10 | -0.11 | 0.616 | 1.541 | 142.13 | 50.7 |
| 9.2 | -2.03 | -2.02 | -1.82 | -0.09 | 1.73 | 1.69 | 1.96 | -0.10 | 0.591 | 1.519 | 141.63 | 51.3 |
| 9.3 | -1.96 | -2.00 | -1.77 | -0.10 | 1.64 | 1.60 | 1.84 | -0.12 | 0.567 | 1.493 | 140.70 | 51.7 |
| 9.4 | -1.88 | -1.96 | -1.70 | -0.09 | 1.55 | 1.48 | 1.75 | -0.16 | 0.545 | 1.464 | 139.46 | 52.1 |
| 9.5 | -1.79 | -1.90 | -1.64 | -0.04 | 1.48 | 1.37 | 1.69 | -0.17 | 0.527 | 1.434 | 138.05 | 52.2 |
| 9.6 | -1.71 | -1.82 | -1.60 | 0.00 | 1.43 | 1.27 | 1.63 | -0.16 | 0.514 | 1.404 | 136.60 | 52.1 |
| 9.7 | -1.64 | -1.72 | -1.57 | 0.02 | 1.39 | 1.21 | 1.57 | -0.13 | 0.504 | 1.378 | 135.48 | 51.8 |
| 9.8 | -1.59 | -1.65 | -1.56 | 0.03 | 1.36 | 1.16 | 1.50 | -0.11 | 0.492 | 1.357 | 134.81 | 51.9 |
| 9.9 | -1.55 | -1.59 | -1.54 | 0.04 | 1.31 | 1.11 | 1.40 | -0.09 | 0.476 | 1.336 | 134.10 | 52.2 |
| 10.0 | -1.50 | -1.54 | -1.49 | 0.04 | 1.25 | 1.06 | 1.30 | -0.07 | 0.459 | 1.312 | 132.98 | 52.5 |
| 10.1 | -1.46 | -1.49 | -1.42 | 0.02 | 1.21 | 1.00 | 1.21 | -0.06 | 0.443 | 1.285 | 131.59 | 52.7 |
| 10.2 | -1.42 | -1.43 | -1.35 | 0.01 | 1.15 | 0.94 | 1.15 | -0.05 | 0.428 | 1.258 | 130.04 | 52.8 |
| 10.5 | -1.26 | -1.25 | -1.16 | 0.02 | 0.97 | 0.81 | 1.01 | -0.05 | 0.395 | 1.176 | 125.11 | 52.7 |
| 11.0 | -1.00 | -0.93 | -0.91 | 0.00 | 0.80 | 0.61 | 0.82 | -0.05 | 0.358 | 1.038 | 115.69 | 51.2 |
| 11.5 | -0.76 | -0.68 | -0.67 | 0.02 | 0.64 | 0.53 | 0.69 | -0.05 | 0.343 | 0.908 | 105.81 | 48.0 |
| 12.0 | -0.57 | -0.48 | -0.49 | 0.03 | 0.54 | 0.48 | 0.62 | -0.03 | 0.344 | 0.794 | 96.62 | 43.7 |
| 12.5 | -0.41 | -0.35 | -0.33 | 0.03 | 0.45 | 0.41 | 0.56 | -0.01 | 0.343 | 0.692 | 87.71 | 40.3 |
| 13.0 | -0.25 | -0.18 | -0.24 | 0.02 | 0.38 | 0.34 | 0.48 | -0.03 | 0.342 | 0.583 | 76.86 | 36.4 |
| 13.5 | -0.10 | -0.06 | -0.12 | 0.04 | 0.31 | 0.27 | 0.38 | 0.00 | 0.346 | 0.459 | 62.79 | 31.5 |
| 14.0 | 0.05 | 0.12 | 0.03 | 0.02 | 0.24 | 0.19 | 0.28 | 0.00 | 0.394 | 0.297 | 42.19 | 22.3 |
| 14.5 | 0.22 | 0.30 | 0.21 | 0.02 | 0.22 | 0.19 | 0.28 | 0.00 | 0.539 | 0.214 | 31.48 | 10.8 |
| 15.0 | 0.32 | 0.42 | 0.29 | 0.03 | 0.23 | 0.22 | 0.25 | -0.01 | 0.614 | 0.190 | 28.90 | 7.2 |
| 15.5 | 0.41 | 0.50 | 0.40 | 0.03 | 0.21 | 0.22 | 0.20 | 0.00 | 0.679 | 0.156 | 24.44 | 4.6 |
| 16.0 | 0.50 | 0.61 | 0.53 | 0.04 | 0.19 | 0.18 | 0.18 | 0.00 | 0.751 | 0.120 | 19.50 | 2.6 |
| 16.5 | 0.64 | 0.78 | 0.70 | 0.06 | 0.16 | 0.18 | 0.17 | 0.00 | 0.848 | 0.102 | 17.04 | 1.1 |
| 17.0 | 0.79 | 0.95 | 0.86 | 0.08 | 0.20 | 0.28 | 0.28 | 0.07 | 0.941 | 0.135 | 23.25 | 0.7 |
| 17.5 | 0.93 | 1.11 | 0.97 | 0.05 | 0.30 | 0.48 | 0.42 | 0.12 | 1.021 | 0.197 | 34.94 | 1.0 |

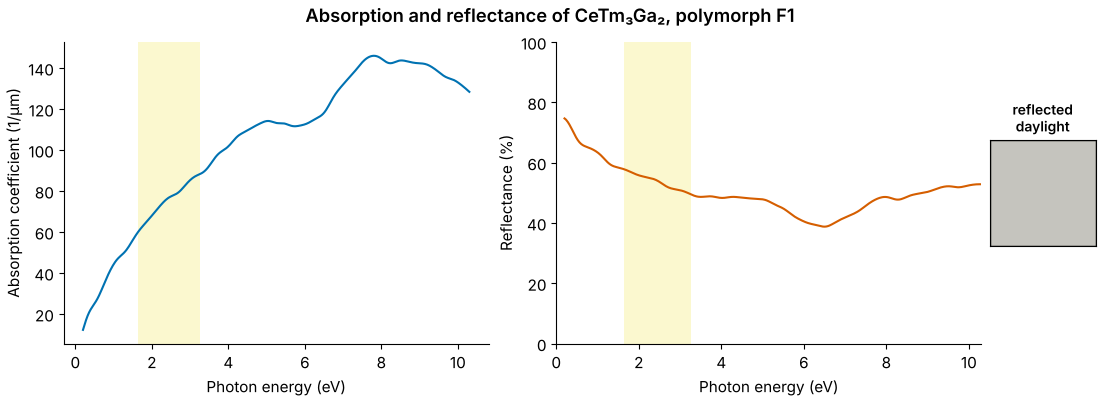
Ordering F1-1 (P21/m). The absorption coefficient of the mean permittivity (left), and the reflectance face on as a mean over polarisations, smoothed by 0.05 eV (middle). Yellow marks the visible range. The square is the colour of reflected daylight.

Reflected daylight has the CIELAB coordinates L* 79, a* 0, b* 3, which is light grey.

### Energy loss and films

A fast electron loses energy in proportion to −Im(1/ε), which peaks at a plasmon, where ε₁ passes through zero. A peak at which ε₁ stays far from zero comes from transitions between bands, and the main plasmon can lie above the range shown. Local fields, which are left out, move such peaks.

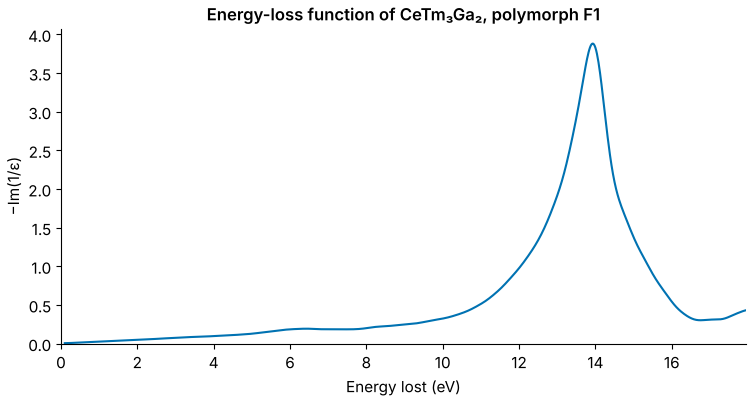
Ordering F1-1 (P21/m). The loss function of the mean permittivity, as fast electrons would see it at small angles, smoothed by 0.1 eV.

| Peak (eV) | −Im(1/ε) | ε₁ there | ε₂ there |
| --- | --- | --- | --- |
| 13.92 | 3.88 | 0.04 | 0.24 |

A free-standing film of thickness d passes the share |(1 − r²) e^(iδ) / (1 − r² e^(2iδ))|² of the light, with r = (√ε − 1)/(√ε + 1) and δ = 2π √ε d/λ. The table gives it in %, for the mean permittivity.

| Wavelength (nm) | 5 nm | 20 nm | 50 nm |
| --- | --- | --- | --- |
| 193 | 50.8 | 9.8 | 0.3 |
| 248 | 48.2 | 8.8 | 0.3 |
| 355 | 44.1 | 9.2 | 0.7 |
| 405 | 44.1 | 9.5 | 0.8 |
| 486 | 44.0 | 9.9 | 1.1 |
| 589 | 42.5 | 9.6 | 1.3 |
| 656 | 42.5 | 9.7 | 1.5 |
| 1064 | 43.6 | 10.7 | 2.3 |
| 1550 | 43.5 | 10.7 | 2.7 |
| 2500 | 49.6 | 13.9 | 3.8 |

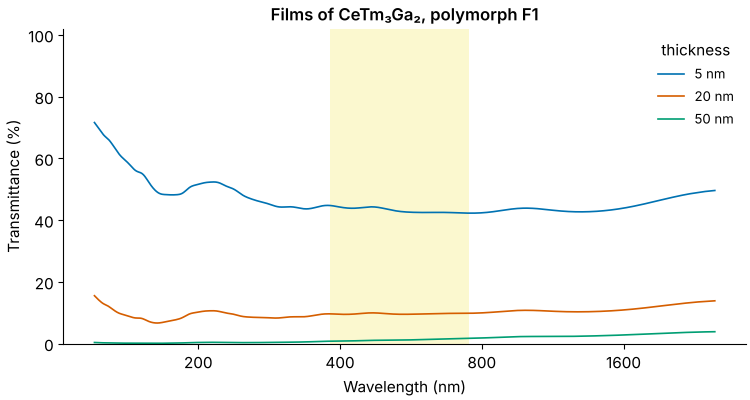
Ordering F1-1 (P21/m). The transmittance of free-standing films of fine grains. Yellow marks the visible range.

### Error bars

Each value was found again on each mesh alone. Its error bar is their standard deviation. The meshes are close to each other, and all have the same count along a₂, so that covers only part of the sampling's error, and not the smearing, the functional or the assumed damping. Every mesh has the carriers' plasma energies, whose own error is left out.

|  | Value | 5×3×2 | 6×3×2 | 6×3×3 | ± |
| --- | --- | --- | --- | --- | --- |
| Reflectance at 193 nm (%) | 38.9 | 39.1 | 38.7 | 38.8 | 0.2 |
| Reflectance at 450 nm (%) | 51.6 | 52.1 | 51.3 | 51.3 | 0.4 |
| Reflectance at 589 nm (%) | 55.4 | 55.4 | 55.2 | 55.7 | 0.3 |
| Reflectance at 1550 nm (%) | 64.9 | 65.1 | 65.0 | 64.7 | 0.2 |

### Limits

Ordering F1-50 (P1) is left out, because it ran out of time.

Ordering F1-932 (P1) is left out, because it ran out of time.

n, k, α, the loss function and the films use the plain mean of ε, which is rough wherever ε₁ has unlike signs along the axes.
